# Raman spectra of a single crystal: Ca2Hf3Se8S24, polymorph S2

The nominal charges in Ca2Hf3Se8S24 are Ca +2, Hf +4, Se +4 and S -2.

The modes are from r²SCAN+rVV10, and the response to a field from r²SCAN, in our DFT code.

A single crystal shows a mode's Raman tensor entry by entry. With the laser polarised along i and the analyser along j, a line's area goes as the square of the entry ij, summed over a degenerate mode's partners, times (ν₀ − ν)⁴ (n + 1)/ν, as in a powder. The tensors are those calculated for the Raman spectrum, in the Cartesian axes of the relaxed cell, and are printed in its log.

The largest area is that of the mode at 385 cm⁻¹ (A) in the geometry xx, where the squared entry is 258.3588 Å⁴/amu. With that as 100, at 532 nm and 300 K, the areas are:

| cm⁻¹ | Symmetry | xx | yy | zz | yz | xz | xy |
| --- | --- | --- | --- | --- | --- | --- | --- |
| 23.4 | A | 59.1 | 11.5 | 15.4 | 7.1 | 36.7 | 8.9 |
| 28.7 | A | 12.1 | 4.2 | 3.0 | 3.3 | 0.9 | 10.5 |
| 34.6 | A | 12.1 | 12.6 | 19.8 | 6.7 | 2.2 | 0.7 |
| 38.9 | A | 6.4 | 0.5 | 14.1 | 5.1 | 1.6 | 3.4 |
| 42.7 | A | 0.0 | 0.0 | 13.7 | 11.6 | 3.7 | 6.2 |
| 45.5 | A | 0.6 | 3.7 | 67.7 | 9.5 | 2.1 | 2.4 |
| 46.6 | A | 9.4 | 0.0 | 0.7 | 0.0 | 0.1 | 5.0 |
| 49.4 | A | 43.0 | 2.0 | 6.0 | 3.7 | 3.4 | 0.7 |
| 53.1 | A | 10.7 | 3.8 | 14.4 | 0.0 | 5.6 | 2.5 |
| 54.6 | A | 8.8 | 1.4 | 7.9 | 4.6 | 5.4 | 0.6 |
| 57.2 | A | 0.4 | 3.2 | 27.1 | 0.2 | 1.9 | 12.7 |
| 58.7 | A | 1.6 | 5.3 | 12.7 | 0.0 | 10.4 | 2.3 |
| 61.9 | A | 3.2 | 18.5 | 3.3 | 18.0 | 2.5 | 3.9 |
| 66.0 | A | 30.2 | 0.1 | 13.2 | 0.3 | 5.6 | 0.4 |
| 69.4 | A | 1.6 | 9.4 | 0.8 | 1.6 | 0.2 | 0.2 |
| 70.8 | A | 0.8 | 0.4 | 10.9 | 1.4 | 1.4 | 0.4 |
| 73.6 | A | 1.2 | 8.9 | 1.4 | 0.6 | 0.2 | 1.7 |
| 74.5 | A | 1.3 | 3.0 | 0.8 | 0.9 | 7.5 | 0.4 |
| 77.0 | A | 5.9 | 0.1 | 1.3 | 0.1 | 20.4 | 1.0 |
| 78.6 | A | 16.2 | 5.5 | 0.1 | 0.1 | 0.4 | 10.2 |
| 82.1 | A | 3.5 | 6.6 | 1.2 | 0.0 | 3.8 | 0.1 |
| 83.7 | A | 1.7 | 21.8 | 0.3 | 0.1 | 8.5 | 0.9 |
| 84.4 | A | 2.6 | 12.3 | 11.4 | 0.0 | 0.0 | 1.9 |
| 88.3 | A | 2.4 | 17.0 | 0.1 | 0.3 | 0.8 | 0.0 |
| 92.2 | A | 3.1 | 17.6 | 4.9 | 2.4 | 9.8 | 3.0 |
| 94.1 | A | 1.2 | 0.5 | 0.6 | 5.7 | 1.6 | 0.0 |
| 95.8 | A | 1.6 | 1.4 | 12.0 | 0.2 | 6.4 | 0.0 |
| 101.4 | A | 1.0 | 2.8 | 3.9 | 0.1 | 3.3 | 0.1 |
| 104.3 | A | 6.2 | 0.1 | 35.6 | 0.2 | 0.2 | 0.0 |
| 105.6 | A | 3.3 | 3.8 | 2.8 | 1.2 | 0.1 | 3.6 |
| 107.9 | A | 0.0 | 10.3 | 0.0 | 3.1 | 2.5 | 7.0 |
| 110.1 | A | 0.3 | 2.4 | 5.0 | 3.2 | 0.5 | 0.0 |
| 114.5 | A | 3.3 | 3.8 | 7.2 | 2.1 | 1.3 | 2.3 |
| 116.1 | A | 17.6 | 1.0 | 1.2 | 0.1 | 2.5 | 1.4 |
| 119.0 | A | 15.9 | 8.8 | 9.5 | 1.0 | 0.7 | 2.1 |
| 120.4 | A | 14.7 | 1.7 | 4.8 | 0.8 | 0.0 | 1.4 |
| 122.7 | A | 1.8 | 23.0 | 1.0 | 1.0 | 16.9 | 2.2 |
| 126.0 | A | 0.8 | 4.4 | 4.7 | 0.8 | 0.1 | 0.6 |
| 131.2 | A | 0.0 | 0.2 | 0.2 | 0.0 | 0.0 | 0.0 |
| 135.9 | A | 12.5 | 1.8 | 0.3 | 7.3 | 0.0 | 0.1 |
| 137.1 | A | 0.0 | 7.3 | 2.1 | 10.4 | 0.4 | 4.4 |
| 141.4 | A | 0.0 | 0.6 | 0.3 | 0.1 | 0.3 | 0.4 |
| 146.6 | A | 5.2 | 0.6 | 0.2 | 0.0 | 5.5 | 2.3 |
| 147.6 | A | 3.0 | 5.6 | 13.1 | 0.3 | 4.7 | 7.3 |
| 150.7 | A | 8.2 | 0.4 | 1.3 | 0.8 | 2.4 | 2.3 |
| 152.2 | A | 5.0 | 2.9 | 9.6 | 1.7 | 0.6 | 1.9 |
| 156.8 | A | 1.3 | 0.0 | 7.6 | 4.5 | 0.3 | 0.0 |
| 158.6 | A | 4.6 | 0.1 | 0.6 | 0.0 | 2.1 | 0.2 |
| 163.5 | A | 0.0 | 0.5 | 2.1 | 2.9 | 0.0 | 2.2 |
| 176.3 | A | 1.2 | 0.0 | 29.1 | 0.4 | 1.8 | 0.1 |
| 177.3 | A | 7.9 | 2.3 | 11.2 | 0.4 | 9.2 | 4.3 |
| 187.1 | A | 30.2 | 24.4 | 21.0 | 0.7 | 2.4 | 5.5 |
| 189.1 | A | 0.2 | 0.0 | 3.1 | 0.0 | 1.4 | 3.6 |
| 197.4 | A | 14.7 | 19.6 | 0.0 | 1.8 | 1.0 | 0.0 |
| 200.9 | A | 0.0 | 1.1 | 0.5 | 0.0 | 0.0 | 0.8 |
| 202.9 | A | 1.4 | 2.4 | 1.0 | 0.7 | 0.0 | 0.0 |
| 208.0 | A | 0.5 | 0.8 | 0.6 | 0.3 | 1.2 | 0.1 |
| 210.0 | A | 2.6 | 0.6 | 10.9 | 0.7 | 3.3 | 0.0 |
| 214.6 | A | 0.2 | 1.9 | 7.9 | 0.9 | 1.7 | 0.1 |
| 215.0 | A | 2.6 | 0.1 | 1.7 | 0.1 | 2.4 | 0.7 |
| 222.0 | A | 1.9 | 0.9 | 4.4 | 1.3 | 2.8 | 0.2 |
| 224.1 | A | 14.3 | 11.0 | 20.9 | 0.4 | 0.3 | 7.4 |
| 224.7 | A | 12.1 | 29.4 | 1.5 | 1.4 | 1.2 | 7.0 |
| 227.6 | A | 0.0 | 11.9 | 7.1 | 1.2 | 0.5 | 0.2 |
| 231.0 | A | 0.2 | 0.5 | 0.0 | 1.2 | 0.4 | 0.4 |
| 232.5 | A | 0.0 | 7.6 | 0.7 | 0.4 | 0.1 | 0.0 |
| 235.2 | A | 5.1 | 19.0 | 18.9 | 0.2 | 1.6 | 0.8 |
| 236.4 | A | 5.2 | 6.7 | 31.3 | 0.7 | 0.3 | 1.2 |
| 242.1 | A | 0.2 | 8.2 | 0.1 | 0.1 | 0.4 | 0.3 |
| 243.6 | A | 2.2 | 6.3 | 2.8 | 0.5 | 0.1 | 0.0 |
| 252.2 | A | 0.1 | 2.6 | 4.6 | 0.4 | 0.4 | 0.0 |
| 257.0 | A | 0.3 | 5.6 | 0.0 | 0.0 | 2.9 | 0.1 |
| 258.5 | A | 7.9 | 0.1 | 1.1 | 0.1 | 0.0 | 0.2 |
| 262.8 | A | 1.9 | 0.9 | 1.7 | 3.7 | 0.3 | 0.4 |
| 265.1 | A | 1.8 | 0.4 | 10.6 | 2.0 | 0.0 | 0.4 |
| 269.1 | A | 4.1 | 4.7 | 1.4 | 0.1 | 2.3 | 0.6 |
| 270.0 | A | 12.1 | 9.0 | 20.4 | 0.3 | 0.3 | 0.1 |
| 271.7 | A | 0.2 | 0.0 | 7.1 | 0.0 | 1.3 | 0.4 |
| 276.4 | A | 0.3 | 1.8 | 1.1 | 0.0 | 0.0 | 0.0 |
| 278.1 | A | 0.3 | 0.7 | 2.0 | 1.1 | 0.4 | 0.6 |
| 280.7 | A | 1.8 | 0.1 | 0.0 | 0.0 | 0.0 | 0.1 |
| 282.9 | A | 1.3 | 2.5 | 8.4 | 0.1 | 0.0 | 1.5 |
| 285.5 | A | 6.1 | 0.6 | 5.0 | 0.9 | 0.0 | 2.4 |
| 285.7 | A | 1.9 | 3.7 | 10.7 | 0.2 | 0.4 | 0.3 |
| 289.4 | A | 0.0 | 0.9 | 3.5 | 0.3 | 1.0 | 0.0 |
| 295.5 | A | 0.2 | 0.1 | 6.1 | 0.0 | 0.1 | 0.0 |
| 303.2 | A | 1.0 | 0.3 | 0.6 | 1.0 | 0.1 | 0.0 |
| 311.8 | A | 5.1 | 38.5 | 0.0 | 4.2 | 0.7 | 11.1 |
| 314.0 | A | 0.7 | 9.5 | 5.0 | 3.7 | 1.3 | 0.2 |
| 330.5 | A | 12.5 | 18.2 | 47.6 | 6.1 | 8.5 | 7.5 |
| 340.9 | A | 8.7 | 5.0 | 0.7 | 0.3 | 0.1 | 13.7 |
| 357.6 | A | 0.0 | 0.2 | 1.9 | 0.5 | 0.3 | 0.4 |
| 358.7 | A | 6.1 | 2.5 | 12.1 | 0.1 | 3.1 | 0.0 |
| 364.8 | A | 2.3 | 0.2 | 1.2 | 0.9 | 0.0 | 1.0 |
| 373.2 | A | 32.5 | 23.5 | 1.2 | 0.1 | 0.4 | 0.3 |
| 384.6 | A | 100.0 | 8.2 | 7.2 | 0.0 | 23.9 | 13.2 |
| 392.3 | A | 2.7 | 0.0 | 7.2 | 0.6 | 0.0 | 0.3 |
| 430.6 | A | 41.0 | 0.3 | 6.3 | 0.3 | 1.2 | 3.1 |
| 444.2 | A | 7.3 | 1.9 | 10.0 | 1.5 | 0.3 | 0.3 |
| 458.3 | A | 7.5 | 2.8 | 1.3 | 0.0 | 0.4 | 0.0 |
| 459.2 | A | 0.2 | 1.0 | 20.9 | 1.5 | 2.5 | 0.2 |
| 465.7 | A | 9.8 | 5.9 | 37.1 | 8.4 | 3.1 | 0.4 |
| 500.7 | A | 22.4 | 7.5 | 19.2 | 0.5 | 1.7 | 0.5 |
| 506.3 | A | 0.7 | 0.4 | 0.4 | 0.0 | 0.5 | 0.4 |
| 514.0 | A | 10.3 | 4.2 | 0.0 | 1.3 | 0.6 | 5.0 |
| 517.0 | A | 0.4 | 0.2 | 2.7 | 1.0 | 0.1 | 0.9 |
| 519.7 | A | 3.7 | 18.4 | 3.9 | 0.4 | 0.1 | 2.3 |
| 530.1 | A | 9.9 | 1.8 | 0.0 | 0.2 | 0.3 | 3.4 |

The polar modes' values are for transverse waves, and a geometry that makes a longitudinal or an oblique wave would shift them.

The Raman tensors are static ones, which hold for a laser well below the crystal's electronic transitions. On its k-mesh, r²SCAN+rVV10 gives a gap of 1.41 eV and a smallest direct gap of 1.44 eV. The r²SCAN run for the field gives a gap of 1.42 eV on its own mesh. The laser's 2.33 eV is above every gap calculated here, so the crystal is likely to absorb the light and scatter it resonantly.

These gaps are only a guide to where absorption starts, since semilocal functionals tend to make gaps too small, a k-mesh can miss the band edges, and excitons are left out. The modes' frequencies and symmetries don't depend on the laser, but the strengths are those of scattering far from resonance, and a spectrum measured with this laser may have different ones.

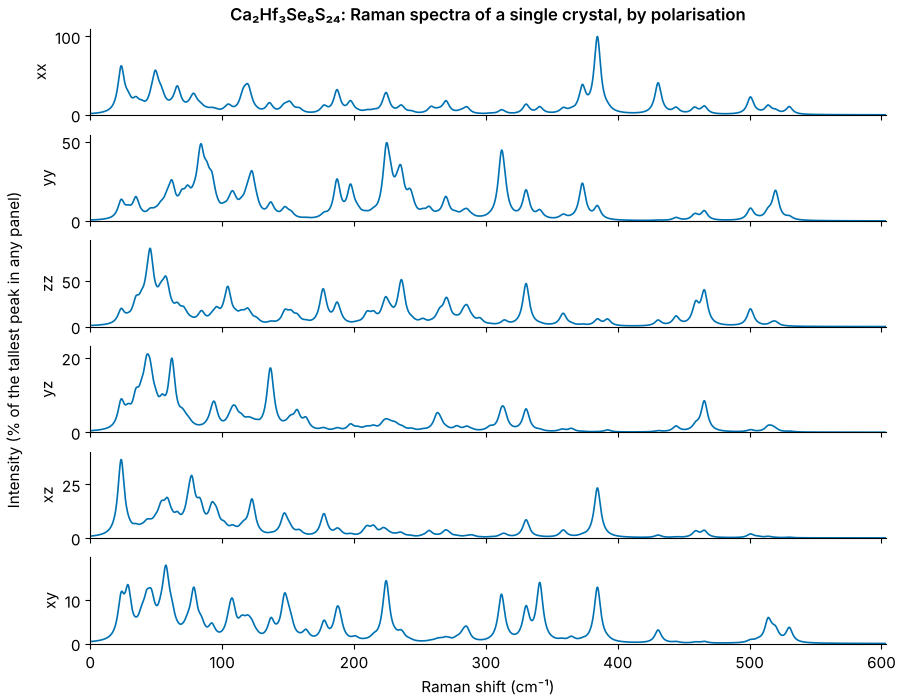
The Raman spectra of a single crystal of polymorph S2 of Ca2Hf3Se8S24 at 532 nm and 300 K, with resonance left out. Each panel's two letters are the Cartesian axes along which the incoming and the scattered light are polarised, and each has its own scale. Lines are drawn 6 cm⁻¹ wide.
